# The orderings of K16CaPb11Br32O4 on framework F1

The nominal charges in K16CaPb11Br32O4 are K +1, Ca +2, Pb +2, Br -1 and O -2. This lists ways in which its elements can be arranged on one framework, each relaxed, atoms and cell together. These energies come from a learned interatomic potential, not from DFT, and are for static structures at zero pressure.

Framework F1 was taken from state S2. In its cell of 64 atoms, K, Ca and Pb share sites, which gives 365061060 arrangements. With the shared sites taken as alike it has space group P1, and 2 symmetry operations map the cell on itself. 3746 distinct ones were relaxed. A lattice cluster expansion proposed most of them, by importance sampling, but every energy is the potential's own. In 128 the atoms left the framework as they relaxed.

The mean cell, in Å and degrees: a 11.729, b 12.035, c 17.285, α 99.5, β 102.0, γ 115.2
Its other atoms, in fractional coordinates:
Br 0.739 0.892 0.658
Br 0.104 0.688 0.309
Br 0.927 0.221 0.285
Br 0.362 0.090 0.017
Br 0.378 0.834 0.177
Br 0.160 0.523 0.978
Br 0.851 0.199 0.509
Br 0.094 0.910 0.668
Br 0.510 0.871 0.927
Br 0.613 0.633 0.285
Br 0.747 0.415 0.165
Br 0.292 0.250 0.827
Br 0.592 0.188 0.307
Br 0.596 0.181 0.807
Br 0.200 0.394 0.168
Br 0.863 0.600 0.505
Br 0.741 0.889 0.153
Br 0.097 0.681 0.811
Br 0.935 0.229 0.789
Br 0.965 0.944 0.907
Br 0.979 0.951 0.417
Br 0.158 0.523 0.472
Br 0.852 0.192 0.014
Br 0.092 0.912 0.164
Br 0.508 0.875 0.428
Br 0.608 0.623 0.785
Br 0.742 0.411 0.664
Br 0.289 0.247 0.325
Br 0.367 0.818 0.680
Br 0.369 0.089 0.523
Br 0.202 0.392 0.665
Br 0.865 0.602 0.001
O 0.526 0.587 0.975
O 0.409 0.392 0.558
O 0.524 0.587 0.472
O 0.408 0.395 0.059
The shared sites:
1 0.456 0.331 0.184
2 0.549 0.393 0.980
3 0.719 0.764 0.476
4 0.452 0.613 0.097
5 0.325 0.974 0.322
6 0.637 0.100 0.611
7 0.351 0.560 0.858
8 0.870 0.739 0.731
9 0.018 0.120 0.158
10 0.868 0.428 0.352
11 0.707 0.996 0.331
12 0.169 0.815 0.015
13 0.181 0.260 0.977
14 0.026 0.509 0.624
15 0.451 0.325 0.678
16 0.548 0.399 0.478
17 0.713 0.756 0.974
18 0.451 0.613 0.596
19 0.328 0.972 0.822
20 0.633 0.096 0.110
21 0.354 0.569 0.359
22 0.876 0.745 0.238
23 0.017 0.117 0.655
24 0.870 0.433 0.849
25 0.716 0.999 0.834
26 0.168 0.816 0.516
27 0.179 0.263 0.474
28 0.020 0.507 0.122

Each line gives the elements on the shared sites in that order, the space group before relaxing if it isn't P1, the number of arrangements that symmetry makes the same as this one, the relaxed volume in Å³/atom, and the energy in meV per atom above the lowest state of K16CaPb11Br32O4 that the search found. These are the 100 lowest of the 3746, in no order.

Pb Pb Pb Ca K K Pb K K K Pb K K K Pb Pb Pb Pb Pb K Pb K K K K K K K, ×2, 31.89, +4.1
Pb Pb Pb Pb Pb K Pb K K K K K K K Pb Pb Pb Ca Pb K K K K K K K Pb K, ×2, 31.72, +3.9
Pb Pb Pb Pb Pb K K K K K K K K K Pb Pb Pb Pb Pb K Ca K Pb K K K K K, ×2, 31.71, +5.1
Pb Pb Pb Pb Pb K K K Pb K K K K K Pb Pb Ca Pb Pb K K K K K K K Pb K, ×2, 31.65, +4.9
Pb Pb Pb Pb Pb K Pb K K K Pb K K K K Pb Ca Pb Pb K K K K K K K Pb K, ×2, 31.91, +2.9
Pb Pb K Pb Pb K Pb K K K K K Pb K Pb Pb Ca Pb Pb K Pb K K K K K K K, ×2, 32.13, +4.9
Pb Pb Pb Pb Pb K Pb K Pb K K K K K Pb Pb Ca Pb Pb K K K K K K K K K, ×2, 31.77, +2.5
K Pb Pb Pb Pb K Pb K K K K K Pb K Pb Pb Ca Pb Pb K Pb K K K K K K K, ×2, 31.91, +5.0
Pb Pb Pb Pb Pb K K K K K K K K K Pb Pb Ca Pb Pb K Pb K K K Pb K K K, ×2, 31.91, +3.0
Pb Pb K Pb Pb K Pb K K K K K K K Pb Pb Ca Pb Pb K Pb K K K Pb K K K, ×2, 32.03, +4.0
Pb Ca Pb Pb Pb K Pb K K K K K K K Pb Pb Pb Pb Pb K K K K K K K Pb K, ×2, 31.93, +3.2
Pb Pb Pb Pb Pb K Pb K K K K K K K Pb Pb Ca Pb K K Pb K K K Pb K K K, ×2, 31.96, +4.0
Pb Pb Pb Pb Pb Pb Pb K K K K K K K Pb Pb Ca Pb Pb K K K K K K K K K, ×2, 31.81, +3.7
Pb Pb Pb Pb Pb K Pb K K Pb K K K K K Pb Ca Pb K K K K Pb K K K Pb K, ×2, 31.92, +5.0
Pb Pb Pb Pb K K Pb K K Pb K K K K Pb Pb Ca Pb Pb K Pb K K K K K K K, ×2, 31.95, +5.0
Pb Pb Pb Pb Pb K Pb K K K K K K K Pb Pb K Ca Pb K Pb K K K Pb K K K, ×2, 31.93, +5.1
Pb Pb Pb Pb Pb K K K K K K K Pb K Pb Pb Ca Pb Pb K Pb K K K K K K K, ×2, 31.86, +4.0
Pb Pb Pb Pb Pb K Pb K K K K K K K Pb Pb Ca Pb K K K K K K Pb K Pb K, ×2, 31.92, +4.3
Pb Pb K Pb Pb K Pb K Pb K K K K K Pb Pb Ca Pb Pb K Pb K K K K K K K, ×2, 31.85, +4.6
Pb Pb Pb Pb Pb K Pb K K K K K K K K Pb Ca Pb Pb K K K Pb K K K Pb K, ×2, 31.80, +4.3
Pb Pb Pb Pb K K Pb K K K Pb K K K Pb Pb Ca Pb Pb K Pb K K K K K K K, ×2, 32.04, +4.5
Pb Pb Pb Pb Pb K Pb K K K K K K K K Pb Ca Pb K K K K Pb K K Pb Pb K, ×2, 31.95, +4.9
K Pb Pb Pb Pb K K K K K K K Pb K Pb Pb Pb Ca K K Pb K K K Pb K Pb K, ×2, 31.87, +4.7
Pb Pb Pb Pb Pb K K K K K K K Pb K Pb Pb Ca Pb Pb K K K K K K K Pb K, ×2, 31.80, +4.3
Pb Pb Pb Pb Pb K Pb K K K K K K K Pb Pb Ca Pb Pb K K Pb K K K K K K, ×2, 31.84, +4.0
Pb Pb Pb Pb K K Pb K K K K K K K Pb Pb Ca Pb Pb K K K K Pb K K Pb K, ×2, 32.16, +4.9
Pb Pb Pb Pb Pb K Pb K K K K K K K K Pb Ca Pb Pb K Pb K K K K K Pb K, ×2, 31.74, +4.8
Pb Pb Pb Pb Pb K Pb K K K K K K K Pb Ca Pb Pb Pb K Pb K K K K K K K, ×2, 32.00, +4.5
Pb Pb Pb Pb Pb K Pb K K K K K Pb K Pb Pb Ca Pb Pb K K K K K K K K K, ×2, 32.03, +3.4
Pb Pb Pb Pb Pb K K K K K Pb K K K Pb Pb Pb Ca Pb K Pb K K K K K K K, ×2, 31.79, +4.1
Pb Pb Pb Ca K K K K Pb K K K Pb K Pb Pb Pb Pb Pb K K K K Pb K K K K, ×2, 31.86, +4.9
Pb Pb K Pb Pb Pb Pb K K K K K K K Pb Pb Ca Pb Pb K Pb K K K K K K K, ×2, 31.97, +5.1
Pb Pb Pb Pb Pb K Pb K K K K K K K Pb Pb Pb Pb Pb K Ca K K K K K K K, ×2, 31.80, +4.3
Pb Pb Pb Pb Pb K K K K K K K K K Pb Pb Ca Pb Pb K K K K K Pb K Pb K, ×2, 31.82, +2.9
Pb Pb Pb Pb Pb K Pb K K K K K K K Pb Pb Pb Ca Pb K Pb K K K K K K K, ×2, 31.81, +2.3
Pb Pb Pb Pb Pb K Pb K K K K K K K Pb Pb Ca Pb K K K K K K Pb Pb K K, ×2, 31.90, +3.9
Pb Pb Pb Pb Pb K Pb K K K K K K Pb Pb Pb Ca Pb Pb K K K K K K K K K, ×2, 31.77, +4.4
Pb Pb Pb Pb Pb K K Pb Pb K K K K K Pb Pb Pb Ca K K Pb K K K K K K K, ×2, 31.81, +4.7
Pb Pb Pb Pb Pb K K K Pb K K K K K Pb Pb Ca Pb Pb K K K Pb K K K K K, ×2, 31.70, +4.5
Pb Pb Pb Pb Pb K Pb K K K K K K K Pb Pb Ca Pb Pb K K K K K Pb K K K, ×2, 31.87, +2.9
Pb Pb Pb Pb Pb K Pb K K K Pb K K K Pb Pb Ca Pb K K K K K K Pb K K K, ×2, 32.01, +4.4
Pb Pb Pb Pb Pb K K K Pb K K K K K Pb Pb Ca Pb Pb K Pb K K K K K K K, ×2, 31.78, +3.4
Pb Pb Pb Pb Pb K Pb K K Pb K K K K K Pb Ca Pb Pb K K K K K K K Pb K, ×2, 31.90, +2.8
Pb Pb Pb Pb Pb K Pb K K Ca K K K K Pb Pb Pb Pb Pb K K K K K K K K K, ×2, 31.91, +3.6
Pb Pb Pb Ca K K Pb K K Pb K K K K Pb Pb Pb Pb Pb K K K Pb K K K K K, ×2, 31.84, +4.1
Pb Pb Pb Pb Pb K K K K K K K K K Pb Pb Ca Pb Pb K Pb K K K K K Pb K, ×2, 31.86, +3.8
Pb Pb Pb Pb Pb K K K Pb K K K K K Pb Pb Pb Pb Pb K K K Ca K K K K K, ×2, 31.45, +4.0
Pb Pb Pb Pb Pb K K K K K K K K K Pb Pb Ca Pb Pb K K K Pb K K K Pb K, ×2, 31.72, +4.2
Pb Pb Pb Pb K K Pb K Pb K K K K K Pb Pb Ca Pb Pb K Pb K K K K K K K, ×2, 31.86, +4.3
Pb Pb K Pb Pb K Pb K K K Pb K K K Pb Pb Ca Pb Pb K Pb K K K K K K K, ×2, 32.03, +4.0
Pb Pb Ca Pb Pb K Pb K K K Pb K K K K Pb Pb Pb Pb K K K K K K K Pb K, ×2, 31.89, +4.5
Pb Pb Pb Pb Pb K Pb K K K Pb K K K Pb Pb Ca Pb K K K K Pb K K K K K, ×2, 31.95, +4.9
Pb Pb Pb Pb Pb K Pb K K K K K K K Pb Pb Ca Pb K K K K K Pb K K Pb K, ×2, 31.92, +4.9
Pb Pb Pb Pb Pb K K K Pb K K K K K Pb Pb Pb Ca Pb K Pb K K K K K K K, ×2, 31.73, +3.7
Pb Pb Pb Pb K K Pb K K K Pb K K K Pb Pb Ca Pb Pb K K Pb K K K K K K, ×2, 32.07, +3.6
Pb Pb Pb Pb Pb K Pb K K K K K K K Pb Pb Ca Pb K K Pb K K K K Pb K K, ×2, 31.96, +4.8
Pb Pb Pb Pb Pb K Pb K K K K K K K Pb Pb Ca Pb Pb K Pb K K K K K K K, ×2, 31.94, +0.3
Pb Pb Pb Pb Pb K Pb K K Pb K K K K Pb Pb Ca Pb K K K K K K K K Pb K, ×2, 31.96, +4.7
Pb Pb Pb Pb Pb K Ca K K K K K K K Pb Pb Pb Pb Pb K K K K K K K Pb K, ×2, 31.78, +3.9
Pb Pb Pb Pb Pb K Pb K K K K K K K Pb Pb Ca Pb Pb K K K K Pb K K K K, ×2, 31.96, +2.6
Pb Pb Pb Pb Pb K Pb K K K K K K K Pb Pb Ca Pb K K K K Pb K K K Pb K, ×2, 31.82, +3.9
Pb Pb Pb Pb Pb K Pb K K Pb K K K K Pb Pb Ca Pb Pb K K K K K K K K K, ×2, 31.91, +0.8
Pb Pb Pb Pb K K Pb K K K Pb K K K Pb Pb Ca Pb Pb K K K K K Pb K K K, ×2, 32.08, +4.9
Pb Pb Pb Pb K K K K K K Pb K K K Pb Pb Pb Pb K K K Pb Ca K Pb K K K, ×2, 31.98, +4.6
Pb Pb Pb Ca Pb K Pb K K K K K K K Pb Pb Pb Pb Pb K K K K K K K Pb K, ×2, 31.75, +2.1
Pb Pb Pb Pb Pb K Pb K K K K K K K Pb Pb Pb Pb Pb K K K K K K K Ca K, ×2, 31.73, +3.7
Pb Pb Pb Pb Pb K K K K Pb K K K K Pb Pb Ca Pb Pb K K K K K K K Pb K, ×2, 31.83, +4.8
Pb Pb Pb Ca K K Pb K K Pb K K Pb K Pb Pb Pb Pb Pb K K K K K K K K K, ×2, 31.84, +4.2
Pb Pb Pb Pb Pb K K K K K Pb K K K Pb Pb Ca Pb Pb K Pb K K K K K K K, ×2, 31.87, +4.7
Pb Pb K Pb Pb K Pb K K K K K K K Pb Pb Ca Pb Pb K Pb K K K K K Pb K, ×2, 31.94, +2.1
Pb Pb Pb Pb Pb K Pb K K K K K K K Pb Pb K Pb Pb K K K Ca K K K Pb K, ×2, 31.61, +3.6
Pb Pb Pb Pb Pb K K K K K K K K K Pb Pb Pb Ca K K Pb K K K Pb K Pb K, ×2, 31.91, +3.2
Pb Pb Pb Pb Pb K K K K Pb K K K K Pb Pb Ca Pb Pb K Pb K K K K K K K, ×2, 31.94, +4.5
Pb Pb Pb Pb Pb K K K K K Pb K K K Pb Pb Ca Pb Pb K K K K K K K Pb K, ×2, 31.84, +5.0
Pb Pb Pb Pb Pb K Pb K Pb K K K K K K Pb Ca Pb Pb K K K K K K K Pb K, ×2, 31.74, +4.8
Pb Pb K Pb Pb K Pb K K K K K K K Pb Pb Ca Pb Pb K Pb K Pb K K K K K, ×2, 31.89, +3.9
Pb Pb Pb Pb Pb K K K K K K K K K Pb Pb Ca Pb Pb K Pb K K Pb K K K K, ×2, 31.92, +2.9
Pb Ca Pb Pb Pb K Pb K Pb K K K K K Pb Pb Pb Pb Pb K K K K K K K K K, ×2, 31.75, +5.0
Pb Pb K Pb Pb K K K Pb K K K K K Pb Pb Pb Pb Pb K Pb K Ca K K K K K, ×2, 31.47, +4.4
Pb Pb Pb Pb K K Pb K K K Pb Pb K K Pb Pb Ca Pb Pb K K K K K K K K K, ×2, 32.04, +4.0
Pb Pb Pb Ca K K K K K K K K Pb K Pb Pb Pb Pb Pb K Pb K K Pb K K K K, ×2, 31.89, +4.4
Pb Pb Pb Pb Pb K Pb K K K K K K K Pb Pb Ca Pb K K Pb K Pb K K K K K, ×2, 31.86, +4.5
Pb Pb Pb Pb Pb K Pb K K K Pb K K K Pb Pb Ca Pb Pb K K K K K K K K K, ×2, 31.92, +1.3
Pb Pb Pb Pb Pb K K K Pb K K K K K Pb Pb Pb Ca K K Pb K Pb K K K K K, ×2, 31.79, +4.6
Pb Pb Pb Pb Pb K Pb K K K Pb K K K Pb Pb Ca Pb K K K K K K K Pb K K, ×2, 31.95, +4.9
Pb Pb Pb Pb Pb K Pb K K K K K K K Pb Pb Ca Pb Pb K K K K K K Pb K K, ×2, 31.81, +4.6
Pb Pb Pb Pb Pb K Pb K K K K K K K Pb Pb Ca Pb K K Pb K K Pb K K K K, ×2, 31.88, +4.4
Pb Pb Pb Pb Pb K Pb K K Pb K K K K Pb Pb Ca Pb K K K K Pb K K K K K, ×2, 31.95, +4.4
Pb Pb Pb Pb Pb Pb Pb K K K K K K K K Pb Ca Pb Pb K K K K K K K Pb K, ×2, 31.77, +5.0
Pb Pb Pb Pb K K Pb K K K K Pb K K Pb Pb Ca Pb Pb K K K K K K K Pb K, ×2, 31.91, +5.1
Pb Pb Pb Pb Pb K Pb K K K K K K K Pb Pb Ca Pb K K K K K K K Pb Pb K, ×2, 31.92, +3.8
Pb Pb Pb Pb Pb K Pb K K K K K K K Pb Pb Ca Pb Pb K K K K K K K Pb K, ×2, 31.85, 0.0
Pb Pb Pb Pb Pb K Pb K K Pb K K K K Pb Pb Ca Pb K K Pb K K K K K K K, ×2, 32.07, +4.7
Pb Pb K Pb Pb K Pb K K K K K K K Pb Pb Ca Pb Pb K Pb K K Pb K K K K, ×2, 32.01, +2.9
Pb Pb Pb Pb Pb K Pb K K K K K K K Pb Pb Ca Pb Pb Pb K K K K K K K K, ×2, 31.94, +3.7
Pb Pb Ca Pb K K K K Pb K K Pb K K Pb Pb Pb Pb Pb K Pb K K K K K K K, ×2, 31.87, +5.0
Pb Pb Pb Pb Pb K K K K K K K K K Pb Pb Pb Ca Pb K Pb K K K Pb K K K, ×2, 31.85, +2.7
Pb Pb Pb Pb Pb K K K K K K K K K Pb Pb Ca Pb Pb K Pb K Pb K K K K K, ×2, 31.79, +4.2
Pb Pb K Pb Pb K Pb K K Pb K K K K Pb Pb Ca Pb Pb K Pb K K K K K K K, ×2, 32.00, +3.2
Pb Pb Ca Pb Pb K K K Pb K K K K K Pb Pb Pb Pb Pb K Pb K K K K K K K, ×2, 31.84, +2.2

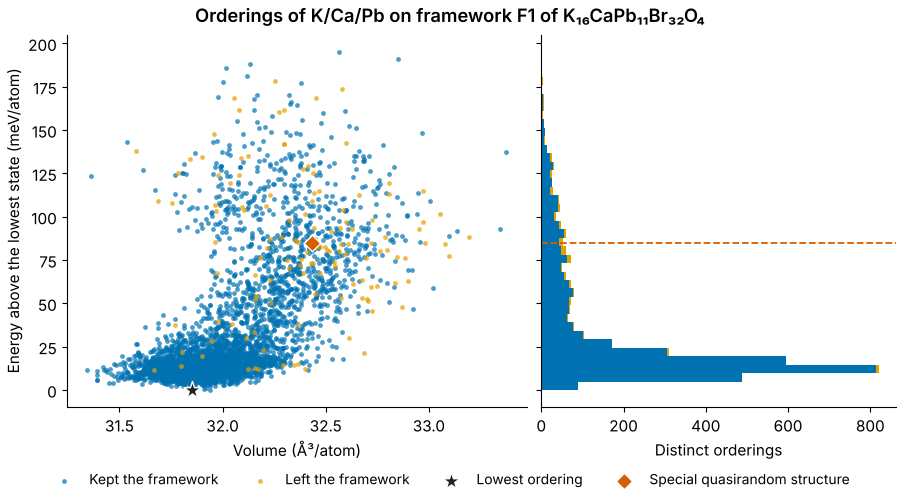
A sample of 3,746 orderings of K/Ca/Pb in the 64-atom cell of framework F1, weighted towards low energies, lies from 0.0 to +195.3 meV/atom once relaxed. The special quasirandom structure lies at +84.9. In 128 the atoms left the framework.
